# Thermal expansion and heat capacity: MgCu2Se3O8, polymorph S2

The nominal charges in MgCu2Se3O8 are Mg +2, Cu +1, Se +4 and O -2.

The phonons here are calculated in the learned interatomic potential that was used for the structure search.

A harmonic crystal doesn't expand. A real one does because its frequencies change with strain, so that straining it can lower the phonons' free energy at the cost of some elastic energy. Two routes are taken. The first expands to first order about the static structure, which gives every direction. The second finds the least of the free energy over several volumes, which also gives the bulk modulus against temperature, but it keeps the static shape of the cell at each volume. Neither includes the change of frequency that the phonons' own amplitudes bring.

## Polymorph S2

The structure (P-1, 56 atoms) was taken from DFT and relaxed again in the learned potential, since phonons need a structure at rest in the forces that are used. Its volume went from 13.459 to 13.688 Å³ per atom, a change of 1.7%, and the furthest that an atom moved within the cell was 0.141 Å. The conventional cell is then a = 6.892, b = 9.228 and c = 12.092 Å, with α = 92.5°, β = 90.8° and γ = 93.8°.

The force constants come from moving each of the 56 atoms of the primitive cell by ±0.02 Å along three axes, in a supercell of 2968 atoms whose shortest repeat is 36.4 Å. On a mesh of 8×6×6 wave vectors, which avoids Γ, the frequencies reach 28.57 THz and average 10.56 THz. The lowest is 0.31 THz, so none is imaginary.

The mesh's modes are spread as follows, per atom of the crystal. Each mode is divided among the elements by their shares of its kinetic energy.

| Frequency (THz) | All | O | Mg | Cu | Se |
| --- | --- | --- | --- | --- | --- |
| 0.00 to 0.95 | 0.0097 | 0.0023 | 0.0004 | 0.0027 | 0.0042 |
| 0.95 to 1.90 | 0.1436 | 0.0308 | 0.0040 | 0.0668 | 0.0420 |
| 1.90 to 2.86 | 0.2976 | 0.0646 | 0.0058 | 0.1319 | 0.0954 |
| 2.86 to 3.81 | 0.2713 | 0.0792 | 0.0061 | 0.0863 | 0.0997 |
| 3.81 to 4.76 | 0.2214 | 0.0973 | 0.0090 | 0.0384 | 0.0767 |
| 4.76 to 5.71 | 0.2013 | 0.0978 | 0.0100 | 0.0251 | 0.0683 |
| 5.71 to 6.67 | 0.0873 | 0.0521 | 0.0095 | 0.0077 | 0.0181 |
| 6.67 to 7.62 | 0.1414 | 0.0939 | 0.0207 | 0.0051 | 0.0217 |
| 7.62 to 8.57 | 0.1477 | 0.0914 | 0.0210 | 0.0065 | 0.0289 |
| 8.57 to 9.52 | 0.1375 | 0.0748 | 0.0250 | 0.0090 | 0.0287 |
| 9.52 to 10.48 | 0.1894 | 0.1168 | 0.0372 | 0.0121 | 0.0233 |
| 10.48 to 11.43 | 0.1122 | 0.0589 | 0.0322 | 0.0073 | 0.0138 |
| 11.43 to 12.38 | 0.0575 | 0.0291 | 0.0158 | 0.0041 | 0.0085 |
| 12.38 to 13.33 | 0.0357 | 0.0261 | 0.0034 | 0.0001 | 0.0061 |
| 13.33 to 14.28 | 0.0875 | 0.0736 | 0.0052 | 0.0033 | 0.0054 |
| 14.28 to 15.24 | 0.0732 | 0.0627 | 0.0029 | 0.0052 | 0.0024 |
| 15.24 to 16.19 | 0.0967 | 0.0772 | 0.0017 | 0.0096 | 0.0083 |
| 16.19 to 17.14 | 0.0461 | 0.0370 | 0.0007 | 0.0016 | 0.0069 |
| 17.14 to 18.09 | 0.0801 | 0.0680 | 0.0012 | 0.0016 | 0.0093 |
| 18.09 to 19.05 | 0.0611 | 0.0522 | 0.0017 | 0.0029 | 0.0044 |
| 19.05 to 20.00 | 0.0016 | 0.0014 | 0.0000 | 0.0000 | 0.0002 |
| 20.95 to 21.90 | 0.0322 | 0.0270 | 0.0000 | 0.0001 | 0.0051 |
| 21.90 to 22.86 | 0.0651 | 0.0545 | 0.0001 | 0.0002 | 0.0103 |
| 22.86 to 23.81 | 0.0739 | 0.0619 | 0.0001 | 0.0002 | 0.0117 |
| 23.81 to 24.76 | 0.0718 | 0.0619 | 0.0001 | 0.0003 | 0.0094 |
| 24.76 to 25.71 | 0.0613 | 0.0535 | 0.0001 | 0.0003 | 0.0074 |
| 25.71 to 26.67 | 0.0949 | 0.0816 | 0.0001 | 0.0001 | 0.0131 |
| 26.67 to 27.62 | 0.0383 | 0.0327 | 0.0001 | 0.0000 | 0.0055 |
| 27.62 to 28.57 | 0.0625 | 0.0542 | 0.0001 | 0.0000 | 0.0082 |

### Heat capacity and entropy

With x = hν/kT, a mode adds k·x²eˣ/(eˣ − 1)² to the heat capacity, k[x/(eˣ − 1) − ln(1 − e⁻ˣ)] to the entropy, and hν/2 + kT ln(1 − e⁻ˣ) to the free energy. These are averaged over the mesh, and given per atom. The mean square frequency is 173.57 THz², which corresponds to a Debye temperature of (h/k)·√(5⟨ν²⟩/3) = 816 K.

| T (K) | Free energy (meV) | Energy (meV) | Entropy (k) | Cv (k) | Cv (J/(g K)) |
| --- | --- | --- | --- | --- | --- |
| 0 | 65.51 | 65.51 | 0.0000 | 0.0000 | 0.0000 |
| 30 | 65.44 | 65.71 | 0.1026 | 0.2543 | 0.0573 |
| 40 | 65.32 | 66.00 | 0.1981 | 0.4170 | 0.0940 |
| 50 | 65.10 | 66.43 | 0.3080 | 0.5715 | 0.1288 |
| 75 | 64.12 | 68.03 | 0.6052 | 0.9051 | 0.2041 |
| 100 | 62.49 | 70.28 | 0.9041 | 1.1773 | 0.2654 |
| 125 | 60.23 | 73.07 | 1.1918 | 1.4031 | 0.3163 |
| 150 | 57.37 | 76.30 | 1.4649 | 1.5932 | 0.3592 |
| 200 | 49.95 | 83.85 | 1.9668 | 1.8958 | 0.4274 |
| 250 | 40.49 | 92.53 | 2.4155 | 2.1235 | 0.4788 |
| 300 | 29.20 | 102.07 | 2.8186 | 2.2965 | 0.5177 |
| 350 | 16.26 | 112.26 | 3.1830 | 2.4284 | 0.5475 |
| 400 | 1.82 | 122.95 | 3.5142 | 2.5298 | 0.5703 |
| 450 | −13.98 | 134.03 | 3.8169 | 2.6083 | 0.5881 |
| 500 | −31.04 | 145.41 | 4.0950 | 2.6699 | 0.6019 |
| 600 | −68.51 | 168.82 | 4.5901 | 2.7579 | 0.6218 |
| 700 | −109.96 | 192.85 | 5.0199 | 2.8159 | 0.6349 |
| 800 | −154.88 | 217.30 | 5.3987 | 2.8558 | 0.6438 |
| 900 | −202.89 | 242.04 | 5.7368 | 2.8842 | 0.6503 |
| 1000 | −253.66 | 266.99 | 6.0418 | 2.9051 | 0.6550 |

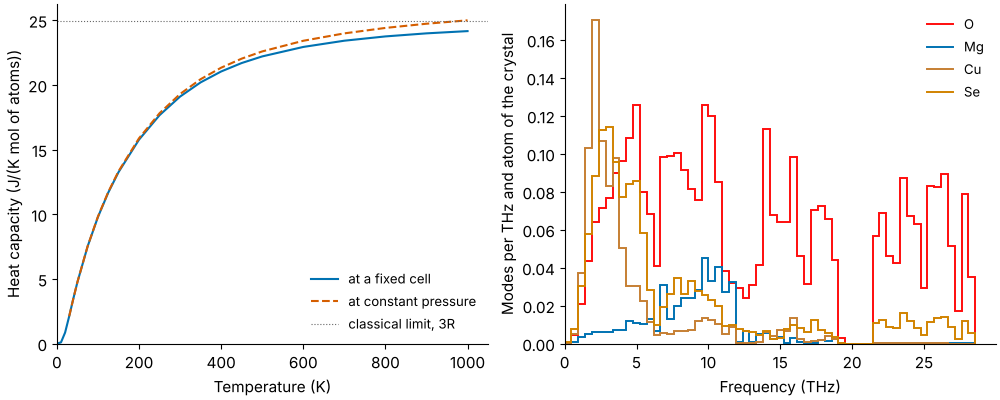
The lattice's heat capacity in S2 (left), and the density of the phonons from which it comes, divided among the elements by their shares of each mode's kinetic energy (right).

### Stiffness

The cell was strained by ±0.6% in each of the six Voigt directions, with shears as engineering strains, and its atoms were relaxed each time. x, y and z are the Cartesian axes in which the conventional cell's unit vectors are a = (1.000, 0.000, 0.000), b = (−0.066, 0.998, 0.000), c = (−0.014, −0.045, 0.999). Stresses are in GPa, and positive in tension.

| Strain | xx | yy | zz | yz | xz | xy | Energy (meV/atom) | Largest shift (Å) |
| --- | --- | --- | --- | --- | --- | --- | --- | --- |
| +xx | 0.291 | 0.148 | 0.104 | 0.013 | 0.019 | 0.022 | 0.075 | 0.014 |
| −xx | −0.309 | −0.156 | −0.110 | −0.014 | −0.020 | −0.024 | 0.078 | 0.013 |
| +yy | 0.147 | 0.621 | 0.226 | 0.036 | 0.017 | 0.013 | 0.160 | 0.024 |
| −yy | −0.158 | −0.648 | −0.239 | −0.043 | −0.016 | −0.014 | 0.164 | 0.023 |
| +zz | 0.103 | 0.227 | 0.666 | −0.003 | 0.002 | 0.002 | 0.171 | 0.016 |
| −zz | −0.111 | −0.238 | −0.685 | 0.002 | −0.003 | −0.003 | 0.174 | 0.017 |
| +yz | 0.012 | 0.038 | −0.004 | 0.217 | −0.003 | 0.011 | 0.055 | 0.012 |
| −yz | −0.014 | −0.042 | 0.001 | −0.217 | 0.002 | −0.011 | 0.056 | 0.012 |
| +xz | 0.018 | 0.015 | 0.001 | −0.002 | 0.138 | 0.016 | 0.035 | 0.014 |
| −xz | −0.020 | −0.018 | −0.004 | 0.003 | −0.138 | −0.016 | 0.035 | 0.014 |
| +xy | 0.022 | 0.013 | 0.003 | 0.011 | 0.016 | 0.143 | 0.036 | 0.009 |
| −xy | −0.024 | −0.014 | −0.003 | −0.011 | −0.017 | −0.143 | 0.037 | 0.009 |

Each column of the stiffness is the difference between two such stresses over 0.012. So C₁₁ = (0.291 − (−0.309))/0.012 = 50.0 GPa. Making the matrix symmetric and giving it the relaxed structure's symmetry changes no entry by more than 0.1 GPa.

| C (GPa) | xx | yy | zz | yz | xz | xy |
| --- | --- | --- | --- | --- | --- | --- |
| xx | 50.0 | 25.4 | 17.8 | 2.2 | 3.2 | 3.8 |
| yy | 25.4 | 105.7 | 38.7 | 6.6 | 2.7 | 2.3 |
| zz | 17.8 | 38.7 | 112.5 | −0.4 | 0.4 | 0.5 |
| yz | 2.2 | 6.6 | −0.4 | 36.2 | −0.4 | 1.8 |
| xz | 3.2 | 2.7 | 0.4 | −0.4 | 23.0 | 2.7 |
| xy | 3.8 | 2.3 | 0.5 | 1.8 | 2.7 | 23.8 |

Its least eigenvalue is 20.5 GPa, so it resists every strain. Its inverse is the compliance S, and one over the sum of S's upper left nine entries is the static bulk modulus under even pressure, 39.2 GPa.

### Grüneisen parameters

The force constants were calculated again in each of the twelve strained cells. A mode with eigenvector e and angular frequency ω then has γᵢ = −⟨e|∂D/∂εᵢ|e⟩/(2ω²) = −∂ln ω/∂εᵢ, where D is the dynamical matrix, and its volume parameter is the mean of γ along x, y and z. The optical modes at Γ are these. Modes within 0.005 THz share their mean. No separate long-range electric term is added to the phonons, so the splitting of longitudinal from transverse optical modes is missing at Γ and rough near it.

| Mode | THz | Mostly | γ xx | γ yy | γ zz | γ volume |
| --- | --- | --- | --- | --- | --- | --- |
| 4 | 1.27 | Cu 53% | 0.69 | 1.34 | −1.26 | 0.25 |
| 5 | 1.49 | Cu 56% | 1.22 | 0.18 | 0.52 | 0.64 |
| 6 | 1.62 | Cu 60% | 0.51 | 0.90 | 0.77 | 0.73 |
| 7 | 1.69 | Se 36% | 1.86 | −0.10 | −1.44 | 0.11 |
| 8 | 1.84 | Cu 45% | 0.61 | 1.84 | −0.23 | 0.74 |
| 9 | 1.93 | Cu 46% | 1.26 | 0.47 | 0.17 | 0.64 |
| 10 | 2.00 | Cu 65% | −0.02 | 1.43 | 0.72 | 0.71 |
| 11 | 2.04 | Cu 64% | 0.72 | 0.28 | −0.01 | 0.33 |
| 12 | 2.06 | Cu 76% | 0.51 | 1.37 | −0.42 | 0.49 |
| 13 | 2.16 | Se 49% | 0.89 | 1.24 | 0.45 | 0.86 |
| 14 | 2.16 | Cu 49% | 0.89 | 1.24 | 0.45 | 0.86 |
| 15 | 2.24 | Cu 52% | 0.25 | 0.82 | 0.63 | 0.57 |
| 16 | 2.30 | Cu 33% | 1.26 | 0.52 | 0.14 | 0.64 |
| 17 | 2.41 | Cu 68% | 0.44 | 1.20 | 1.30 | 0.98 |
| 18 | 2.41 | Cu 48% | 1.32 | 1.33 | −0.58 | 0.69 |
| 19 | 2.45 | Cu 53% | 1.74 | 1.22 | 1.82 | 1.59 |
| 20 | 2.49 | Se 38% | 1.02 | 1.25 | 0.58 | 0.95 |
| 21 | 2.51 | Se 43% | 0.29 | 2.15 | 0.32 | 0.92 |
| 22 | 2.53 | Cu 46% | 0.35 | 1.11 | −0.47 | 0.33 |
| 23 | 2.65 | O 32% | 0.92 | 1.92 | 0.79 | 1.21 |
| 24 | 2.77 | Cu 34% | 1.22 | 0.65 | 0.60 | 0.82 |
| 25 | 2.79 | Cu 48% | 0.94 | 1.19 | 0.03 | 0.72 |
| 26 | 2.89 | Cu 48% | 0.32 | 1.02 | 0.21 | 0.52 |
| 27 | 2.93 | Se 40% | 0.96 | −0.18 | 0.91 | 0.57 |
| 28 | 2.94 | Se 48% | 0.84 | 0.50 | 0.48 | 0.61 |
| 29 | 2.95 | Cu 56% | 0.51 | 1.40 | 0.60 | 0.84 |
| 30 | 3.01 | Cu 38% | 0.98 | 0.48 | 0.72 | 0.73 |
| 31 | 3.12 | Se 52% | 1.71 | 0.86 | 0.83 | 1.13 |
| 32 | 3.29 | Se 46% | 1.02 | 1.89 | 0.66 | 1.19 |
| 33 | 3.34 | Se 35% | 0.88 | 1.12 | 0.21 | 0.74 |
| 34 | 3.36 | Se 47% | 2.72 | 1.26 | −0.03 | 1.31 |
| 35 | 3.39 | Se 41% | 1.56 | 0.83 | 0.40 | 0.93 |
| 36 | 3.47 | O 39% | 0.92 | 0.87 | −0.43 | 0.45 |
| 37 | 3.63 | Cu 42% | 0.79 | 0.53 | 0.49 | 0.60 |
| 38 | 3.66 | Cu 68% | 0.06 | 0.32 | 1.32 | 0.57 |
| 39 | 3.69 | Se 48% | 1.52 | 1.57 | 0.80 | 1.30 |
| 40 | 3.77 | O 43% | 0.63 | 1.85 | 0.05 | 0.84 |
| 41 | 3.81 | Cu 48% | 0.35 | 0.57 | 0.97 | 0.63 |
| 42 | 3.90 | Se 34% | 0.73 | 0.93 | 0.20 | 0.62 |
| 43 | 4.09 | O 49% | 1.15 | 0.69 | 0.26 | 0.70 |
| 44 | 4.10 | Se 41% | 0.50 | 0.40 | 0.13 | 0.34 |
| 45 | 4.21 | O 57% | 0.40 | 0.57 | 0.30 | 0.42 |
| 46 | 4.32 | O 47% | 1.10 | 1.68 | 0.60 | 1.13 |
| 47 | 4.32 | O 49% | 1.30 | 1.83 | 0.96 | 1.36 |
| 48 | 4.37 | O 46% | 1.62 | 0.95 | 0.26 | 0.95 |
| 49 | 4.45 | Se 51% | 1.72 | 2.10 | 0.49 | 1.44 |
| 50 | 4.53 | O 53% | 0.95 | 1.12 | 0.40 | 0.82 |
| 51 | 4.54 | O 54% | 0.59 | 0.62 | 0.63 | 0.61 |
| 52 | 4.64 | O 52% | 1.27 | 0.85 | 0.43 | 0.85 |
| 53 | 4.74 | O 60% | 1.52 | 1.14 | 0.81 | 1.15 |
| 54 | 4.79 | O 56% | 1.12 | 2.09 | 0.67 | 1.29 |
| 55 | 4.82 | Se 54% | 1.82 | 1.57 | 1.05 | 1.48 |
| 56 | 4.90 | O 52% | 0.67 | 0.69 | 0.10 | 0.49 |
| 57 | 4.97 | O 47% | 1.34 | 1.80 | 0.49 | 1.21 |
| 58 | 5.09 | Se 49% | 0.81 | 1.61 | 1.05 | 1.16 |
| 59 | 5.17 | Se 50% | 1.72 | 0.11 | 0.75 | 0.86 |
| 60 | 5.29 | O 51% | 0.79 | 0.73 | 0.19 | 0.57 |
| 61 | 5.30 | O 45% | 1.06 | 1.04 | 0.91 | 1.00 |
| 62 | 5.48 | O 48% | 1.50 | 0.99 | 0.58 | 1.02 |
| 63 | 5.56 | Mg 57% | 1.95 | 8.47 | 2.09 | 4.17 |
| 64 | 5.63 | Se 47% | 0.96 | 1.41 | 0.69 | 1.02 |
| 65 | 5.74 | O 48% | 1.93 | 1.19 | 0.52 | 1.21 |
| 66 | 5.93 | O 57% | 1.51 | 0.71 | 0.98 | 1.07 |
| 67 | 6.06 | O 69% | 1.72 | 1.73 | 0.75 | 1.40 |
| 68 | 6.18 | O 74% | 1.64 | 0.12 | 0.94 | 0.90 |
| 69 | 6.33 | O 70% | 1.00 | 1.42 | 1.05 | 1.15 |
| 70 | 6.66 | O 56% | 1.16 | 0.52 | 2.03 | 1.24 |
| 71 | 6.86 | O 72% | 0.35 | 0.58 | 0.74 | 0.56 |
| 72 | 7.00 | O 63% | 0.39 | 0.55 | 0.77 | 0.57 |
| 73 | 7.06 | O 46% | 1.29 | 1.34 | 1.86 | 1.50 |
| 74 | 7.25 | O 82% | 0.81 | −0.08 | 0.80 | 0.51 |
| 75 | 7.35 | O 67% | 1.27 | 1.01 | 1.50 | 1.26 |
| 76 | 7.41 | O 83% | 0.39 | 0.44 | 1.30 | 0.71 |
| 77 | 7.63 | O 50% | 0.35 | 0.16 | 0.96 | 0.49 |
| 78 | 7.68 | O 70% | 0.54 | 0.21 | 0.53 | 0.43 |
| 79 | 7.69 | O 53% | 0.69 | 0.04 | 0.98 | 0.57 |
| 80 | 7.86 | O 71% | 0.47 | 0.71 | 0.72 | 0.63 |
| 81 | 8.12 | O 78% | 0.22 | 0.47 | 0.67 | 0.45 |
| 82 | 8.20 | O 71% | 0.64 | 1.33 | 1.06 | 1.01 |
| 83 | 8.27 | O 42% | 0.68 | 0.20 | 1.26 | 0.71 |
| 84 | 8.45 | O 84% | 0.27 | 0.36 | 0.87 | 0.50 |
| 85 | 8.52 | O 40% | 0.86 | 0.25 | 0.68 | 0.60 |
| 86 | 8.52 | O 72% | 0.77 | 1.30 | 0.77 | 0.95 |
| 87 | 8.77 | O 38% | 0.32 | 0.99 | 0.95 | 0.75 |
| 88 | 8.95 | O 50% | 0.08 | 0.26 | 0.62 | 0.32 |
| 89 | 8.96 | O 70% | 0.21 | 0.14 | 0.39 | 0.25 |
| 90 | 9.05 | O 50% | 0.36 | 0.46 | 0.82 | 0.55 |
| 91 | 9.12 | O 69% | 0.31 | 0.66 | 0.06 | 0.34 |
| 92 | 9.29 | Mg 44% | 0.87 | 0.16 | 0.59 | 0.54 |
| 93 | 9.41 | O 56% | 0.45 | 1.23 | 1.12 | 0.93 |
| 94 | 9.49 | O 52% | 0.26 | 0.61 | 0.58 | 0.48 |
| 95 | 9.58 | O 56% | 0.43 | 0.19 | 0.74 | 0.45 |
| 96 | 9.66 | O 51% | 0.92 | 0.85 | 1.26 | 1.01 |
| 97 | 9.81 | O 60% | 0.20 | 0.99 | 0.66 | 0.61 |
| 98 | 9.88 | Mg 54% | 0.78 | 0.81 | 1.71 | 1.10 |
| 99 | 9.97 | O 75% | 0.22 | 0.15 | 0.96 | 0.44 |
| 100 | 10.02 | O 75% | 0.17 | 0.03 | 1.02 | 0.41 |
| 101 | 10.17 | O 80% | 0.07 | 0.51 | 0.44 | 0.34 |
| 102 | 10.21 | O 55% | 0.48 | 1.53 | 1.58 | 1.20 |
| 103 | 10.35 | O 84% | 0.30 | 0.56 | 0.73 | 0.53 |
| 104 | 10.43 | O 53% | 0.36 | 1.11 | 0.54 | 0.67 |
| 105 | 10.53 | Mg 47% | 0.76 | 0.24 | 0.54 | 0.51 |
| 106 | 10.63 | O 38% | 0.28 | 1.48 | 0.66 | 0.81 |
| 107 | 10.72 | O 81% | 0.99 | 1.14 | 0.55 | 0.90 |
| 108 | 10.83 | O 47% | 0.78 | 0.52 | 0.84 | 0.72 |
| 109 | 11.12 | O 73% | 0.16 | 0.46 | 0.52 | 0.38 |
| 110 | 11.23 | Mg 52% | 0.72 | −0.14 | 0.82 | 0.47 |
| 111 | 11.53 | Mg 52% | 0.49 | 0.48 | 1.05 | 0.67 |
| 112 | 11.83 | Mg 42% | 0.43 | 0.52 | 0.99 | 0.65 |
| 113 | 12.07 | O 79% | 0.24 | 0.60 | 0.24 | 0.36 |
| 114 | 12.70 | O 63% | 0.32 | 1.13 | 0.46 | 0.64 |
| 115 | 12.93 | O 83% | 0.34 | 0.92 | 0.33 | 0.53 |
| 116 | 13.74 | O 91% | 0.01 | 1.41 | 0.47 | 0.63 |
| 117 | 13.80 | O 66% | 0.20 | 1.20 | 0.41 | 0.60 |
| 118 | 14.02 | O 87% | −0.07 | 1.30 | 0.52 | 0.58 |
| 119 | 14.04 | O 94% | 0.17 | 0.72 | 0.25 | 0.38 |
| 120 | 14.19 | O 85% | 0.02 | 1.15 | 0.69 | 0.62 |
| 121 | 14.39 | O 92% | 0.21 | 0.95 | 0.45 | 0.54 |
| 122 | 14.77 | O 84% | 0.06 | 1.63 | 0.72 | 0.81 |
| 123 | 14.83 | O 84% | 0.37 | 1.22 | 1.07 | 0.89 |
| 124 | 14.86 | O 82% | 0.29 | 1.35 | 1.15 | 0.93 |
| 125 | 15.51 | O 82% | −0.15 | 0.53 | 0.67 | 0.35 |
| 126 | 15.68 | O 81% | 0.17 | 0.62 | 0.66 | 0.48 |
| 127 | 15.72 | O 82% | −0.26 | 0.27 | 0.90 | 0.30 |
| 128 | 16.01 | O 79% | 0.01 | 0.64 | 0.38 | 0.34 |
| 129 | 16.04 | O 80% | −0.14 | 0.75 | 0.56 | 0.39 |
| 130 | 16.12 | O 75% | 0.36 | 0.76 | 0.79 | 0.63 |
| 131 | 16.45 | O 80% | −0.05 | 0.28 | 0.66 | 0.29 |
| 132 | 16.71 | O 82% | 0.04 | 0.22 | 0.73 | 0.33 |
| 133 | 17.25 | O 81% | 0.05 | 0.54 | 0.85 | 0.48 |
| 134 | 17.40 | O 80% | −0.01 | 0.64 | 0.91 | 0.51 |
| 135 | 17.52 | O 91% | 0.48 | 0.74 | 0.79 | 0.67 |
| 136 | 17.80 | O 86% | 0.50 | 0.82 | 1.10 | 0.81 |
| 137 | 17.99 | O 84% | −0.15 | 0.14 | 1.13 | 0.37 |
| 138 | 18.12 | O 89% | −0.01 | 0.51 | 0.64 | 0.38 |
| 139 | 18.66 | O 83% | 0.01 | 0.62 | 0.89 | 0.51 |
| 140 | 18.76 | O 87% | −0.18 | 0.35 | 0.98 | 0.38 |
| 141 | 21.74 | O 83% | 0.25 | 0.16 | 0.87 | 0.43 |
| 142 | 21.79 | O 84% | 0.25 | 0.22 | 0.89 | 0.46 |
| 143 | 22.21 | O 84% | 0.21 | 0.30 | 0.82 | 0.44 |
| 144 | 22.30 | O 84% | 0.16 | 0.36 | 0.64 | 0.39 |
| 145 | 22.70 | O 83% | 0.20 | 0.52 | 0.59 | 0.44 |
| 146 | 22.97 | O 84% | 0.15 | 0.38 | 0.64 | 0.39 |
| 147 | 23.20 | O 83% | 0.27 | 0.69 | 0.53 | 0.50 |
| 148 | 23.41 | O 83% | 0.14 | 0.55 | 0.48 | 0.39 |
| 149 | 23.44 | O 84% | 0.27 | 0.64 | 0.52 | 0.48 |
| 150 | 23.73 | O 84% | 0.10 | 0.41 | 0.47 | 0.33 |
| 151 | 23.85 | O 84% | 0.09 | 0.31 | 0.46 | 0.29 |
| 152 | 23.91 | O 84% | 0.10 | 0.32 | 0.45 | 0.29 |
| 153 | 24.61 | O 88% | 0.14 | 0.40 | 0.35 | 0.30 |
| 154 | 24.63 | O 89% | 0.16 | 0.42 | 0.36 | 0.31 |
| 155 | 25.12 | O 86% | −0.09 | 0.18 | 0.14 | 0.08 |
| 156 | 25.39 | O 89% | −0.08 | 0.09 | 0.22 | 0.08 |
| 157 | 25.60 | O 87% | −0.06 | 0.22 | 0.20 | 0.12 |
| 158 | 25.69 | O 86% | −0.05 | 0.28 | 0.17 | 0.14 |
| 159 | 25.99 | O 86% | 0.11 | 0.54 | 0.23 | 0.29 |
| 160 | 26.01 | O 87% | −0.01 | 0.43 | 0.25 | 0.22 |
| 161 | 26.20 | O 88% | −0.04 | 0.48 | 0.25 | 0.23 |
| 162 | 26.60 | O 86% | 0.04 | 0.53 | 0.25 | 0.27 |
| 163 | 26.61 | O 85% | 0.02 | 0.63 | 0.33 | 0.33 |
| 164 | 26.92 | O 85% | 0.07 | 0.51 | 0.16 | 0.25 |
| 165 | 27.75 | O 87% | −0.03 | −0.08 | 0.02 | −0.03 |
| 166 | 27.80 | O 86% | −0.04 | −0.03 | 0.05 | −0.01 |
| 167 | 28.07 | O 87% | 0.14 | −0.04 | 0.05 | 0.05 |
| 168 | 28.33 | O 87% | 0.22 | 0.02 | 0.09 | 0.11 |

Over the whole mesh, with the branches numbered by frequency at each wave vector:

| Branch | Range (THz) | Mean γ | Its standard deviation | Heat capacity at 300 K (k) | Mostly |
| --- | --- | --- | --- | --- | --- |
| 1 | 0.31 to 1.35 | 0.75 | 0.54 | 0.998 | Cu 37% |
| 2 | 0.36 to 1.47 | 0.72 | 0.48 | 0.997 | Cu 37% |
| 3 | 0.57 to 1.60 | 0.75 | 0.63 | 0.996 | Cu 44% |
| 4 | 1.20 to 1.66 | 0.66 | 0.42 | 0.995 | Cu 47% |
| 5 | 1.44 to 1.72 | 0.79 | 0.44 | 0.995 | Cu 48% |
| 6 | 1.52 to 1.78 | 0.88 | 0.40 | 0.994 | Cu 49% |
| 7 | 1.65 to 1.85 | 0.83 | 0.34 | 0.994 | Cu 48% |
| 8 | 1.74 to 1.92 | 0.85 | 0.32 | 0.993 | Cu 51% |
| 9 | 1.80 to 1.96 | 0.87 | 0.27 | 0.992 | Cu 50% |
| 10 | 1.88 to 2.03 | 0.76 | 0.24 | 0.992 | Cu 55% |
| 11 | 1.93 to 2.07 | 0.78 | 0.29 | 0.991 | Cu 55% |
| 12 | 2.00 to 2.13 | 0.70 | 0.28 | 0.991 | Cu 57% |
| 13 | 2.06 to 2.19 | 0.78 | 0.30 | 0.990 | Cu 54% |
| 14 | 2.10 to 2.24 | 0.78 | 0.24 | 0.990 | Cu 52% |
| 15 | 2.14 to 2.30 | 0.75 | 0.27 | 0.990 | Cu 48% |
| 16 | 2.18 to 2.33 | 0.76 | 0.25 | 0.989 | Cu 47% |
| 17 | 2.25 to 2.41 | 0.89 | 0.27 | 0.988 | Cu 47% |
| 18 | 2.31 to 2.49 | 0.93 | 0.27 | 0.988 | Cu 42% |
| 19 | 2.38 to 2.55 | 0.89 | 0.26 | 0.987 | Cu 43% |
| 20 | 2.45 to 2.59 | 0.83 | 0.25 | 0.987 | Cu 42% |
| 21 | 2.49 to 2.65 | 0.82 | 0.24 | 0.986 | Cu 39% |
| 22 | 2.56 to 2.69 | 0.90 | 0.28 | 0.985 | Se 39% |
| 23 | 2.63 to 2.75 | 0.97 | 0.21 | 0.985 | Se 43% |
| 24 | 2.70 to 2.83 | 0.89 | 0.24 | 0.984 | Se 41% |
| 25 | 2.75 to 2.88 | 0.99 | 0.22 | 0.983 | Se 41% |
| 26 | 2.82 to 2.96 | 0.96 | 0.23 | 0.983 | Se 38% |
| 27 | 2.86 to 3.02 | 0.96 | 0.25 | 0.982 | Se 40% |
| 28 | 2.91 to 3.05 | 1.05 | 0.28 | 0.981 | Se 40% |
| 29 | 2.95 to 3.14 | 1.10 | 0.28 | 0.981 | Se 40% |
| 30 | 3.01 to 3.20 | 1.10 | 0.27 | 0.980 | Se 42% |
| 31 | 3.07 to 3.25 | 1.12 | 0.25 | 0.979 | Se 41% |
| 32 | 3.16 to 3.37 | 1.08 | 0.23 | 0.978 | Se 42% |
| 33 | 3.25 to 3.41 | 0.95 | 0.23 | 0.977 | Se 42% |
| 34 | 3.28 to 3.46 | 0.92 | 0.22 | 0.976 | Se 40% |
| 35 | 3.35 to 3.55 | 0.87 | 0.21 | 0.975 | Se 37% |
| 36 | 3.44 to 3.62 | 0.89 | 0.18 | 0.974 | Se 38% |
| 37 | 3.51 to 3.66 | 0.77 | 0.21 | 0.973 | O 35% |
| 38 | 3.59 to 3.71 | 0.67 | 0.17 | 0.972 | Cu 46% |
| 39 | 3.66 to 3.76 | 0.69 | 0.19 | 0.971 | Cu 48% |
| 40 | 3.70 to 3.82 | 0.76 | 0.18 | 0.970 | Cu 40% |
| 41 | 3.73 to 3.94 | 0.82 | 0.18 | 0.970 | O 35% |
| 42 | 3.81 to 4.01 | 0.82 | 0.20 | 0.968 | O 35% |
| 43 | 3.87 to 4.10 | 0.81 | 0.22 | 0.967 | O 41% |
| 44 | 3.94 to 4.17 | 0.69 | 0.17 | 0.966 | O 44% |
| 45 | 4.02 to 4.23 | 0.74 | 0.16 | 0.964 | O 46% |
| 46 | 4.12 to 4.31 | 0.79 | 0.22 | 0.963 | O 45% |
| 47 | 4.16 to 4.37 | 0.83 | 0.23 | 0.962 | O 45% |
| 48 | 4.24 to 4.44 | 0.85 | 0.23 | 0.961 | O 42% |
| 49 | 4.34 to 4.50 | 0.83 | 0.21 | 0.959 | O 43% |
| 50 | 4.40 to 4.60 | 0.91 | 0.24 | 0.958 | O 43% |
| 51 | 4.50 to 4.68 | 0.99 | 0.33 | 0.956 | O 47% |
| 52 | 4.55 to 4.73 | 1.05 | 0.31 | 0.955 | O 50% |
| 53 | 4.63 to 4.83 | 1.05 | 0.29 | 0.953 | O 52% |
| 54 | 4.73 to 4.87 | 1.00 | 0.26 | 0.952 | O 52% |
| 55 | 4.80 to 4.94 | 1.07 | 0.23 | 0.951 | O 52% |
| 56 | 4.86 to 4.98 | 0.92 | 0.27 | 0.950 | O 47% |
| 57 | 4.92 to 5.07 | 1.01 | 0.26 | 0.949 | O 47% |
| 58 | 4.98 to 5.17 | 0.92 | 0.26 | 0.947 | O 48% |
| 59 | 5.04 to 5.24 | 0.98 | 0.25 | 0.945 | O 52% |
| 60 | 5.13 to 5.31 | 1.00 | 0.19 | 0.944 | O 49% |
| 61 | 5.20 to 5.45 | 0.94 | 0.20 | 0.942 | O 51% |
| 62 | 5.29 to 5.57 | 1.08 | 0.28 | 0.940 | O 47% |
| 63 | 5.40 to 5.65 | 1.41 | 0.34 | 0.937 | O 45% |
| 64 | 5.57 to 5.75 | 1.78 | 0.50 | 0.934 | O 44% |
| 65 | 5.67 to 5.83 | 1.40 | 0.53 | 0.932 | O 50% |
| 66 | 5.76 to 6.01 | 1.37 | 0.47 | 0.930 | O 54% |
| 67 | 5.87 to 6.10 | 0.97 | 0.18 | 0.927 | O 63% |
| 68 | 6.07 to 6.33 | 1.54 | 0.42 | 0.922 | O 60% |
| 69 | 6.25 to 6.55 | 1.13 | 0.26 | 0.917 | O 70% |
| 70 | 6.68 to 6.95 | 0.79 | 0.28 | 0.907 | O 63% |
| 71 | 6.76 to 7.00 | 0.97 | 0.39 | 0.905 | O 63% |
| 72 | 6.96 to 7.07 | 0.87 | 0.33 | 0.901 | O 63% |
| 73 | 7.01 to 7.17 | 0.83 | 0.38 | 0.899 | O 65% |
| 74 | 7.11 to 7.27 | 0.72 | 0.27 | 0.897 | O 71% |
| 75 | 7.18 to 7.38 | 0.71 | 0.26 | 0.894 | O 72% |
| 76 | 7.31 to 7.54 | 0.74 | 0.20 | 0.890 | O 70% |
| 77 | 7.49 to 7.66 | 0.68 | 0.18 | 0.886 | O 64% |
| 78 | 7.60 to 7.77 | 0.65 | 0.14 | 0.883 | O 59% |
| 79 | 7.69 to 7.87 | 0.70 | 0.15 | 0.880 | O 62% |
| 80 | 7.82 to 7.98 | 0.67 | 0.12 | 0.877 | O 59% |
| 81 | 7.87 to 8.09 | 0.65 | 0.10 | 0.874 | O 67% |
| 82 | 8.04 to 8.23 | 0.81 | 0.14 | 0.870 | O 67% |
| 83 | 8.13 to 8.34 | 0.85 | 0.13 | 0.867 | O 64% |
| 84 | 8.23 to 8.45 | 0.78 | 0.14 | 0.864 | O 65% |
| 85 | 8.37 to 8.59 | 0.62 | 0.19 | 0.859 | O 54% |
| 86 | 8.50 to 8.79 | 0.44 | 0.17 | 0.855 | O 51% |
| 87 | 8.66 to 8.91 | 0.43 | 0.14 | 0.850 | O 59% |
| 88 | 8.77 to 9.00 | 0.47 | 0.10 | 0.847 | O 58% |
| 89 | 8.93 to 9.06 | 0.48 | 0.12 | 0.844 | O 56% |
| 90 | 9.01 to 9.21 | 0.52 | 0.12 | 0.841 | O 55% |
| 91 | 9.08 to 9.31 | 0.57 | 0.10 | 0.838 | O 52% |
| 92 | 9.22 to 9.40 | 0.65 | 0.10 | 0.834 | O 50% |
| 93 | 9.36 to 9.59 | 0.77 | 0.11 | 0.829 | O 55% |
| 94 | 9.48 to 9.70 | 0.69 | 0.13 | 0.825 | O 57% |
| 95 | 9.60 to 9.81 | 0.71 | 0.14 | 0.822 | O 61% |
| 96 | 9.64 to 9.89 | 0.64 | 0.13 | 0.819 | O 60% |
| 97 | 9.76 to 9.95 | 0.71 | 0.22 | 0.816 | O 60% |
| 98 | 9.86 to 10.02 | 0.66 | 0.23 | 0.813 | O 61% |
| 99 | 9.92 to 10.08 | 0.62 | 0.16 | 0.811 | O 62% |
| 100 | 10.01 to 10.13 | 0.59 | 0.13 | 0.809 | O 62% |
| 101 | 10.08 to 10.24 | 0.64 | 0.16 | 0.806 | O 66% |
| 102 | 10.14 to 10.33 | 0.67 | 0.16 | 0.804 | O 64% |
| 103 | 10.25 to 10.48 | 0.74 | 0.14 | 0.800 | O 66% |
| 104 | 10.36 to 10.60 | 0.78 | 0.09 | 0.796 | O 59% |
| 105 | 10.51 to 10.68 | 0.62 | 0.12 | 0.792 | O 55% |
| 106 | 10.57 to 10.78 | 0.69 | 0.11 | 0.789 | O 57% |
| 107 | 10.65 to 10.92 | 0.73 | 0.18 | 0.784 | O 52% |
| 108 | 10.83 to 11.03 | 0.69 | 0.20 | 0.780 | O 54% |
| 109 | 10.92 to 11.30 | 0.63 | 0.17 | 0.775 | O 54% |
| 110 | 11.25 to 11.53 | 0.33 | 0.19 | 0.764 | Mg 46% |
| 111 | 11.39 to 11.63 | 0.66 | 0.15 | 0.759 | Mg 42% |
| 112 | 11.60 to 11.91 | 0.67 | 0.08 | 0.753 | O 40% |
| 113 | 12.07 to 12.17 | 0.35 | 0.01 | 0.737 | O 77% |
| 114 | 12.63 to 12.78 | 0.64 | 0.01 | 0.717 | O 64% |
| 115 | 12.94 to 13.04 | 0.52 | 0.01 | 0.706 | O 82% |
| 116 | 13.65 to 13.79 | 0.61 | 0.03 | 0.679 | O 80% |
| 117 | 13.75 to 13.95 | 0.61 | 0.04 | 0.676 | O 79% |
| 118 | 13.81 to 14.06 | 0.57 | 0.08 | 0.671 | O 87% |
| 119 | 14.00 to 14.26 | 0.45 | 0.06 | 0.665 | O 88% |
| 120 | 14.06 to 14.32 | 0.58 | 0.09 | 0.662 | O 87% |
| 121 | 14.39 to 14.52 | 0.62 | 0.03 | 0.652 | O 91% |
| 122 | 14.66 to 14.80 | 0.78 | 0.06 | 0.642 | O 85% |
| 123 | 14.73 to 14.84 | 0.84 | 0.07 | 0.640 | O 84% |
| 124 | 14.81 to 14.97 | 0.93 | 0.06 | 0.636 | O 82% |
| 125 | 15.50 to 15.58 | 0.33 | 0.03 | 0.612 | O 82% |
| 126 | 15.55 to 15.70 | 0.32 | 0.03 | 0.609 | O 81% |
| 127 | 15.67 to 15.85 | 0.47 | 0.04 | 0.604 | O 80% |
| 128 | 15.87 to 16.09 | 0.46 | 0.08 | 0.596 | O 78% |
| 129 | 15.92 to 16.29 | 0.43 | 0.08 | 0.592 | O 79% |
| 130 | 16.00 to 16.40 | 0.41 | 0.10 | 0.589 | O 79% |
| 131 | 16.42 to 16.80 | 0.36 | 0.06 | 0.574 | O 80% |
| 132 | 16.60 to 16.98 | 0.36 | 0.02 | 0.567 | O 80% |
| 133 | 17.26 to 17.47 | 0.53 | 0.04 | 0.546 | O 82% |
| 134 | 17.34 to 17.64 | 0.55 | 0.08 | 0.541 | O 83% |
| 135 | 17.53 to 17.75 | 0.66 | 0.07 | 0.535 | O 87% |
| 136 | 17.68 to 17.93 | 0.76 | 0.09 | 0.531 | O 87% |
| 137 | 17.87 to 18.31 | 0.38 | 0.04 | 0.519 | O 85% |
| 138 | 18.09 to 18.58 | 0.38 | 0.04 | 0.511 | O 86% |
| 139 | 18.34 to 19.16 | 0.39 | 0.04 | 0.502 | O 85% |
| 140 | 18.68 to 19.37 | 0.44 | 0.06 | 0.494 | O 84% |
| 141 | 21.70 to 21.82 | 0.43 | 0.01 | 0.397 | O 84% |
| 142 | 21.78 to 22.00 | 0.45 | 0.01 | 0.394 | O 84% |
| 143 | 22.15 to 22.30 | 0.45 | 0.02 | 0.384 | O 84% |
| 144 | 22.22 to 22.48 | 0.44 | 0.02 | 0.381 | O 84% |
| 145 | 22.63 to 22.91 | 0.40 | 0.02 | 0.368 | O 83% |
| 146 | 22.71 to 23.17 | 0.39 | 0.02 | 0.363 | O 83% |
| 147 | 23.20 to 23.41 | 0.52 | 0.02 | 0.352 | O 84% |
| 148 | 23.36 to 23.51 | 0.39 | 0.03 | 0.347 | O 84% |
| 149 | 23.41 to 23.72 | 0.39 | 0.07 | 0.343 | O 84% |
| 150 | 23.67 to 23.93 | 0.40 | 0.06 | 0.337 | O 84% |
| 151 | 23.86 to 24.21 | 0.29 | 0.02 | 0.331 | O 85% |
| 152 | 23.97 to 24.37 | 0.33 | 0.03 | 0.325 | O 85% |
| 153 | 24.57 to 24.70 | 0.28 | 0.02 | 0.314 | O 88% |
| 154 | 24.64 to 24.85 | 0.30 | 0.03 | 0.311 | O 88% |
| 155 | 25.11 to 25.35 | 0.08 | 0.02 | 0.298 | O 86% |
| 156 | 25.33 to 25.44 | 0.08 | 0.01 | 0.294 | O 88% |
| 157 | 25.53 to 25.67 | 0.10 | 0.01 | 0.289 | O 88% |
| 158 | 25.68 to 25.91 | 0.18 | 0.03 | 0.284 | O 86% |
| 159 | 25.80 to 26.00 | 0.18 | 0.04 | 0.281 | O 85% |
| 160 | 25.98 to 26.29 | 0.24 | 0.02 | 0.275 | O 87% |
| 161 | 26.21 to 26.48 | 0.28 | 0.02 | 0.271 | O 87% |
| 162 | 26.45 to 26.60 | 0.31 | 0.01 | 0.266 | O 86% |
| 163 | 26.60 to 27.05 | 0.29 | 0.03 | 0.262 | O 85% |
| 164 | 26.68 to 27.26 | 0.28 | 0.02 | 0.258 | O 85% |
| 165 | 27.56 to 27.81 | −0.05 | 0.02 | 0.241 | O 87% |
| 166 | 27.83 to 28.02 | 0.03 | 0.02 | 0.234 | O 87% |
| 167 | 28.00 to 28.11 | 0.02 | 0.03 | 0.232 | O 87% |
| 168 | 28.32 to 28.57 | 0.10 | 0.00 | 0.223 | O 87% |

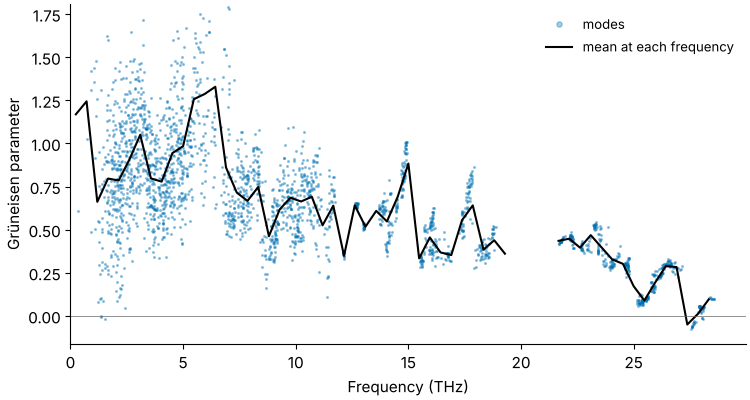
The volume Grüneisen parameters of 2,500 modes of S2 picked at random from the mesh, of which 17 lie outside the plot. A positive one softens as the crystal swells. Modes with a negative one hold 0.5% of the heat capacity at 300 K.

### Expansion to first order

Warming at a fixed cell builds up a thermal pressure, positive in compression, whose slope with temperature is Σ c·γᵢ/V over the modes, where c is a mode's heat capacity. Letting the cell yield turns that into α = S·Σ c·γ/V. At 300 K, Cv = 2.2965 k per atom and V = 13.688 Å³ per atom, so Cv/V = 2.3163 MPa/K.

| Direction | γ, weighted by heat capacity | Thermal pressure's slope (MPa/K) | α (10⁻⁶/K) |
| --- | --- | --- | --- |
| xx | 0.744 | 1.723 | 27.22 |
| yy | 0.917 | 2.125 | 11.67 |
| zz | 0.620 | 1.437 | 4.50 |
| yz | 0.166 | 0.384 | 7.12 |
| xz | 0.015 | 0.035 | −2.98 |
| xy | 0.005 | 0.011 | −5.33 |

The first three add up to a volume coefficient of 43.4×10⁻⁶/K, and the shears are engineering strains. The tensor's principal values are 3.0, 12.5, 27.8×10⁻⁶/K. Zero-point motion alone swells the static cell by 0.81% in volume. The heat capacity at constant pressure adds T·V·α·C·α, which is 0.0240 k per atom at 300 K.

| T (K) | γ = αBV/Cv | α along a (10⁻⁶/K) | along b | along c | α volume | Volume over the static one (%) | Cp (J/(K mol of atoms)) |
| --- | --- | --- | --- | --- | --- | --- | --- |
| 30 | 0.930 | 5.13 | 1.67 | −0.70 | 6.08 | 0.815 | 2.115 |
| 40 | 0.932 | 8.15 | 2.80 | −0.91 | 10.00 | 0.823 | 3.469 |
| 50 | 0.935 | 10.97 | 3.84 | −0.99 | 13.76 | 0.835 | 4.756 |
| 75 | 0.926 | 16.54 | 5.87 | −0.70 | 21.57 | 0.879 | 7.539 |
| 100 | 0.900 | 20.23 | 7.28 | −0.03 | 27.28 | 0.941 | 9.817 |
| 125 | 0.871 | 22.62 | 8.34 | 0.71 | 31.46 | 1.014 | 11.712 |
| 150 | 0.844 | 24.18 | 9.19 | 1.43 | 34.59 | 1.097 | 13.313 |
| 200 | 0.797 | 25.92 | 10.50 | 2.64 | 38.86 | 1.282 | 15.871 |
| 250 | 0.761 | 26.77 | 11.42 | 3.56 | 41.57 | 1.483 | 17.809 |
| 300 | 0.734 | 27.22 | 12.09 | 4.24 | 43.39 | 1.696 | 19.294 |
| 350 | 0.715 | 27.48 | 12.58 | 4.75 | 44.66 | 1.916 | 20.437 |
| 400 | 0.700 | 27.64 | 12.94 | 5.13 | 45.58 | 2.142 | 21.327 |
| 450 | 0.689 | 27.75 | 13.22 | 5.41 | 46.26 | 2.372 | 22.026 |
| 500 | 0.681 | 27.82 | 13.44 | 5.64 | 46.78 | 2.604 | 22.584 |
| 600 | 0.669 | 27.91 | 13.74 | 5.95 | 47.49 | 3.076 | 23.407 |
| 700 | 0.662 | 27.97 | 13.93 | 6.15 | 47.94 | 3.553 | 23.979 |
| 800 | 0.657 | 28.00 | 14.06 | 6.29 | 48.25 | 4.034 | 24.400 |
| 900 | 0.653 | 28.02 | 14.16 | 6.38 | 48.47 | 4.518 | 24.725 |
| 1000 | 0.650 | 28.04 | 14.23 | 6.45 | 48.62 | 5.003 | 24.987 |

Under 30 K the mesh is too coarse for the few modes that count.

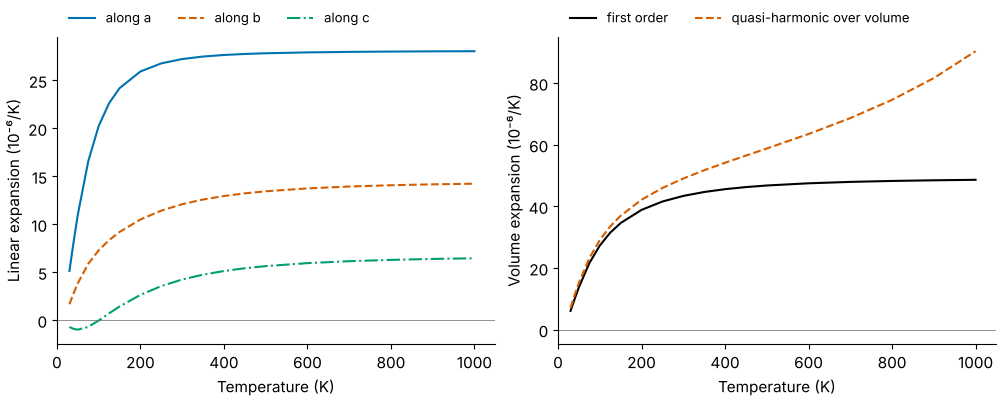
The coefficients of thermal expansion of S2, along the conventional cell's axes to first order (left) and of its volume (right). The quasi-harmonic curve ends where its least free energy leaves the volumes in the fit, or at 1,000 K.

### The quasi-harmonic approximation over volume

At each of these volumes the cell's shape and the atoms were relaxed in the static potential, and the phonons were calculated again. Energies are in meV per atom, the static one being measured from the static minimum.

| Change (%) | Volume (Å³/atom) | Static energy | Static pressure (GPa) | Lowest mode (THz) | Mean (THz) | Phonons' free energy at 0 K | 300 K | 600 K | 900 K | In the fit |
| --- | --- | --- | --- | --- | --- | --- | --- | --- | --- | --- |
| −3.5 | 13.209 | 2.26 | 1.575 | 0.33 | 10.715 | 66.47 | 31.12 | −65.06 | −197.83 | yes |
| −2.0 | 13.414 | 0.71 | 0.862 | 0.33 | 10.650 | 66.07 | 30.34 | −66.46 | −199.87 | yes |
| −1.0 | 13.551 | 0.17 | 0.409 | 0.32 | 10.610 | 65.82 | 29.85 | −67.33 | −201.15 | yes |
| 0.0 | 13.688 | 0.00 | 0.000 | 0.32 | 10.561 | 65.51 | 29.20 | −68.51 | −202.89 | yes |
| 1.0 | 13.825 | 0.16 | −0.377 | 0.31 | 10.521 | 65.27 | 28.70 | −69.42 | −204.23 | yes |
| 2.0 | 13.962 | 0.64 | −0.724 | 0.30 | 10.482 | 65.02 | 28.12 | −70.50 | −205.81 | yes |
| 3.5 | 14.167 | 1.87 | −1.188 | 0.29 | 10.427 | 64.68 | 27.34 | −71.93 | −207.92 | yes |
| 5.0 | 14.373 | 3.66 | −1.593 | 0.28 | 10.374 | 64.36 | 26.51 | −73.47 | −210.20 | yes |
| 7.0 | 14.646 | 6.78 | −2.043 | 0.26 | 10.312 | 63.97 | 25.44 | −75.49 | −213.20 | yes |
| 9.5 | 14.989 | 11.62 | −2.468 | 0.95i | 10.242 | 63.54 | 24.21 | −77.64 | −216.21 | no |

Modes that are imaginary or under 0.1 THz are left out of the sums, and take their entropy with them. So the fit uses the longest run of volumes round the static one in which a real lowest mode keeps a third of its frequency, the share that is left out changes by under 0.05%, the cell relaxed, and the results lie on smooth curves.

The static energy is fitted by a third-order Birch–Murnaghan curve, which gives the calculated pressures within 0.02 GPa, and the phonons' free energy by a parabola, which misses it at 300 K by at most 0.069 meV per atom. Their sum F is least at the equilibrium volume. There B = V·∂²F/∂V², α = (∂s/∂V)/B with s the entropy, and Cp = Cv + T·V·B·α².

| T (K) | Volume (Å³/atom) | B (GPa) | α volume (10⁻⁶/K) | The same to first order | Cp (J/(K mol of atoms)) |
| --- | --- | --- | --- | --- | --- |
| 0 | 13.7930 | 38.2 | 0.0 | 0.0 | 0.000 |
| 50 | 13.7970 | 38.0 | 15.2 | 13.8 | 4.797 |
| 75 | 13.8038 | 37.7 | 23.2 | 21.6 | 7.587 |
| 100 | 13.8128 | 37.4 | 29.1 | 27.3 | 9.865 |
| 125 | 13.8236 | 37.1 | 33.5 | 31.5 | 11.760 |
| 150 | 13.8358 | 36.7 | 37.0 | 34.6 | 13.360 |
| 200 | 13.8635 | 36.0 | 42.2 | 38.9 | 15.918 |
| 250 | 13.8940 | 35.2 | 46.0 | 41.6 | 17.858 |
| 300 | 13.9271 | 34.4 | 49.1 | 43.4 | 19.347 |
| 350 | 13.9623 | 33.6 | 51.7 | 44.7 | 20.498 |
| 400 | 13.9993 | 32.8 | 54.2 | 45.6 | 21.398 |
| 450 | 14.0381 | 31.9 | 56.5 | 46.3 | 22.112 |
| 500 | 14.0787 | 31.0 | 58.8 | 46.8 | 22.689 |
| 600 | 14.1649 | 29.3 | 63.5 | 47.5 | 23.566 |
| 700 | 14.2587 | 27.5 | 68.6 | 47.9 | 24.219 |
| 800 | 14.3611 | 25.6 | 74.6 | 48.3 | 24.754 |
| 900 | 14.4736 | 23.6 | 81.6 | 48.5 | 25.238 |
| 1000 | 14.5983 | 21.6 | 90.3 | 48.6 | 25.722 |

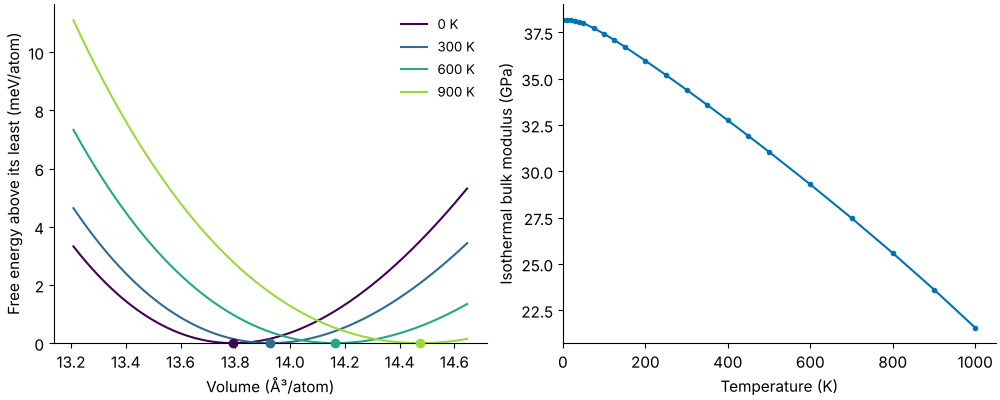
The fitted quasi-harmonic free energy of S2 against volume, each curve measured from its own lowest value, with a dot on each minimum that lies inside the range (left). The bulk modulus is the curvature at the minimum (right).

### Error bars

The first-order calculation was repeated with a supercell of 1232 atoms, a mesh of 6×4×4 and strains of ±1.0%. Its lowest mode is 0.33 THz. At 300 K the two runs give the following.

| Run | α along a (10⁻⁶/K) | along b | along c | α volume | γ = αBV/Cv | Static B (GPa) | Cp (J/(K mol of atoms)) | Entropy (J/(K mol of atoms)) |
| --- | --- | --- | --- | --- | --- | --- | --- | --- |
| Main | 27.22 | 12.09 | 4.24 | 43.39 | 0.73 | 39.19 | 19.29 | 23.44 |
| Repeated | 25.90 | 11.36 | 6.84 | 43.95 | 0.75 | 39.34 | 19.30 | 23.44 |

The fit over volume was repeated without an outer volume.

| Fit | B (GPa) | α volume (10⁻⁶/K) |
| --- | --- | --- |
| All volumes | 34.40 | 49.05 |
| Without the smallest | 34.82 | 48.83 |
| Without the largest | 34.32 | 49.36 |

The potential was tested against r²SCAN+rVV10 in a cell of 56 atoms of S2, at rest and with every atom moved at random by about 0.06 Å along each axis, one way and then the opposite way. The part of the forces that changes sign is harmonic, and the part that keeps its sign is anharmonic.

| Part | DFT's rms force (eV/Å) | The potential's over DFT's, by least squares | Rms miss |
| --- | --- | --- | --- |
| Harmonic | 1.7100 | 1.00 | 4% |
| Anharmonic | 0.6813 | 0.98 | 3% |

Scaling each set of constants to match DFT gives a further row. The expansion goes as the cubic constants over the square of the harmonic ones, γ as their plain ratio, B as the harmonic ones, and the entropy as −1.5R times their logarithm.

| Value | Source | Arithmetic | Change |
| --- | --- | --- | --- |
| Volume expansion, first order (10⁻⁶/K) | supercell, mesh and strain | 43.95 − 43.39 | 0.56 |
| Volume expansion, first order (10⁻⁶/K) | the two theories | 49.05 − 43.39 | 5.66 |
| Volume expansion, first order (10⁻⁶/K) | the potential against DFT | 43.39 × (1.00²/0.98 − 1) | 0.89 |
| Volume expansion, quasi-harmonic over volume (10⁻⁶/K) | the two theories | 43.39 − 49.05 | −5.66 |
| Volume expansion, quasi-harmonic over volume (10⁻⁶/K) | the fit's range | 49.36 − 49.05 | 0.31 |
| Volume expansion, quasi-harmonic over volume (10⁻⁶/K) | the potential against DFT | 49.05 × (1.00²/0.98 − 1) | 1.00 |
| Grüneisen parameter, αBV/Cv | supercell, mesh and strain | 0.75 − 0.73 | 0.02 |
| Grüneisen parameter, αBV/Cv | the two theories | 5.66 × 0.0169, which is BV/Cv in 10⁶ K | 0.10 |
| Grüneisen parameter, αBV/Cv | the potential against DFT | 0.73 × (1.00/0.98 − 1) | 0.01 |
| Cp (J/(K mol of atoms)) | supercell, mesh and strain | 19.30 − 19.29 | 0.01 |
| Cp (J/(K mol of atoms)) | the expansion's bar | 2 × 5.76/43.39 × 0.20, which is Cp − Cv | 0.05 |
| Vibrational entropy (J/(K mol of atoms)) | supercell, mesh and strain | 23.44 − 23.44 | 0.00 |
| Vibrational entropy (J/(K mol of atoms)) | the potential against DFT | 1.5R × ln 1.00 | 0.00 |
| Static bulk modulus (GPa) | supercell, mesh and strain | 39.34 − 39.19 | 0.15 |
| Static bulk modulus (GPa) | the potential against DFT | 39.19 × (1/1.00 − 1) | 0.00 |
| Bulk modulus, quasi-harmonic over volume (GPa) | the fit's range | 34.82 − 34.40 | 0.42 |
| Bulk modulus, quasi-harmonic over volume (GPa) | the potential against DFT | 34.40 × (1/1.00 − 1) | 0.00 |

A value's bar is the root of the sum of the squares of its changes, and at least one in the last place that is printed.

## The polymorph's values

| At 300 K | Value | Error bar | The bar covers |
| --- | --- | --- | --- |
| Volume expansion, first order (10⁻⁶/K) | 43.4 | ±5.8 | supercell, mesh and strain; the two theories; the potential against DFT |
| Volume expansion, quasi-harmonic over volume (10⁻⁶/K) | 49.1 | ±5.8 | the two theories; the fit's range; the potential against DFT |
| Grüneisen parameter, αBV/Cv | 0.73 | ±0.10 | supercell, mesh and strain; the two theories; the potential against DFT |
| Cp (J/(K mol of atoms)) | 19.29 | ±0.05 | supercell, mesh and strain; the expansion's bar |
| Vibrational entropy (J/(K mol of atoms)) | 23.44 | ±0.01 | supercell, mesh and strain; the potential against DFT |
| Static bulk modulus (GPa) | 39.2 | ±0.1 | supercell, mesh and strain; the potential against DFT |
| Bulk modulus, quasi-harmonic over volume (GPa) | 34.4 | ±0.4 | the fit's range; the potential against DFT |
| Cp (J/(g K)) | 0.523 | ±0.001 | supercell, mesh and strain; the expansion's bar |
| Debye temperature of the hot limit, from the mean square frequency (K) | 816 | not calculated | nothing |

The linear expansion of S2 at 300 K, to first order and in 10⁻⁶/K, is:

| Run | Along a | Along b | Along c | Least principal value | Middle | Greatest |
| --- | --- | --- | --- | --- | --- | --- |
| Main | 27.2 | 12.1 | 4.2 | 3.0 | 12.5 | 27.8 |
| Repeated with other settings | 25.9 | 11.4 | 6.8 | 4.3 | 12.9 | 26.7 |

As a test, six supercells were drawn from the harmonic phonons' own distribution of displacements, with zero-point motion. This is the rms force that the harmonic constants miss in them, as a share of the whole, at the first of 100, 300 and 600 K where it passes 40%. The test's supercell is smaller than the phonons', and has harmonic constants of its own. A large share need not shift an element's mean frequency much.

| T (K) | All atoms of S2 | O | Mg | Cu | Se |
| --- | --- | --- | --- | --- | --- |
| 600 | 37% | 38% | 42% | 40% | 33% |

No bar covers anharmonicity beyond the quasi-harmonic level or the functional's error. The test against DFT enters only as overall ratios of the forces in a fixed cell, and strains nothing, so the potential's error can be far over these bars, most of all in the bulk modulus. For Mg in S2 42% of the rms force isn't harmonic at 600 K, so that element's motion is rough from there. No separate long-range electric term is added to the phonons, so the splitting of longitudinal from transverse optical modes is missing at Γ and rough near it. Values above room temperature assume that the phase survives.
